# Thermal expansion and heat capacity: LiScAlPbBr9, polymorph F1

The nominal charges in LiScAlPbBr9 are Li +1, Sc +3, Al +3, Pb +2 and Br -1.

The phonons here are calculated in the learned interatomic potential that was used for the structure search.

A harmonic crystal doesn't expand. A real one does because its frequencies change with strain, so that straining it can lower the phonons' free energy at the cost of some elastic energy. Two routes are taken. The first expands to first order about the static structure, which gives every direction. The second finds the least of the free energy over several volumes, which also gives the bulk modulus against temperature, but it keeps the static shape of the cell at each volume. Neither includes the change of frequency that the phonons' own amplitudes bring.

Polymorph F1's values are those of ordering F1-1 (P1, 52 atoms) alone. It stands for 100% of the weight at 300 K, which is its own and that of any other orderings that weren't calculated and are assigned to it. It is periodic, so disorder among the sites isn't included.

## Polymorph F1

The ordering (P1, 52 atoms) was taken from DFT and relaxed again in the learned potential, since phonons need a structure at rest in the forces that are used. Its volume went from 31.011 to 30.587 Å³ per atom, a change of −1.4%, and the furthest that an atom moved within the cell was 0.034 Å. The conventional cell is then a = 6.795, b = 7.368 and c = 16.203 Å, with α = 83.8°, β = 80.5° and γ = 87.6°.

The force constants come from moving each of the 26 atoms of the primitive cell by ±0.02 Å along three axes, in a supercell of 1404 atoms whose shortest repeat is 36.3 Å. On a mesh of 12×10×4 wave vectors, which avoids Γ, the frequencies reach 13.14 THz and average 4.12 THz. The lowest is 0.10 THz, so none on this mesh is imaginary.

The softest interpolated modes were calculated again in supercells that hold their wave vectors, which are given in the primitive cell's reciprocal axes.

| q | Atoms in the supercell | Lowest mode as interpolated (THz) | Calculated directly (THz) |
| --- | --- | --- | --- |
| (0, 0, −1/6) | 156 | 0.07i | 0.12 |

The mesh's modes are spread as follows, per atom of the crystal. Each mode is divided among the elements by their shares of its kinetic energy.

| Frequency (THz) | All | Li | Al | Sc | Br | Pb |
| --- | --- | --- | --- | --- | --- | --- |
| 0.00 to 0.44 | 0.0162 | 0.0001 | 0.0004 | 0.0007 | 0.0115 | 0.0035 |
| 0.44 to 0.88 | 0.1736 | 0.0017 | 0.0050 | 0.0038 | 0.1329 | 0.0302 |
| 0.88 to 1.31 | 0.2787 | 0.0017 | 0.0058 | 0.0061 | 0.2075 | 0.0577 |
| 1.31 to 1.75 | 0.2542 | 0.0020 | 0.0055 | 0.0048 | 0.1943 | 0.0475 |
| 1.75 to 2.19 | 0.2338 | 0.0019 | 0.0028 | 0.0114 | 0.1889 | 0.0289 |
| 2.19 to 2.63 | 0.2423 | 0.0019 | 0.0025 | 0.0036 | 0.2144 | 0.0198 |
| 2.63 to 3.07 | 0.2066 | 0.0019 | 0.0027 | 0.0107 | 0.1763 | 0.0150 |
| 3.07 to 3.50 | 0.2913 | 0.0033 | 0.0089 | 0.0072 | 0.2618 | 0.0101 |
| 3.50 to 3.94 | 0.2274 | 0.0039 | 0.0059 | 0.0026 | 0.2100 | 0.0050 |
| 3.94 to 4.38 | 0.2298 | 0.0053 | 0.0016 | 0.0015 | 0.2129 | 0.0086 |
| 4.82 to 5.26 | 0.1122 | 0.0234 | 0.0000 | 0.0033 | 0.0842 | 0.0012 |
| 5.26 to 5.69 | 0.0032 | 0.0011 | 0.0000 | 0.0001 | 0.0020 | 0.0001 |
| 5.69 to 6.13 | 0.0728 | 0.0579 | 0.0005 | 0.0035 | 0.0104 | 0.0004 |
| 6.13 to 6.57 | 0.0811 | 0.0039 | 0.0001 | 0.0003 | 0.0767 | 0.0000 |
| 7.01 to 7.44 | 0.0907 | 0.0309 | 0.0006 | 0.0424 | 0.0160 | 0.0008 |
| 7.44 to 7.88 | 0.0825 | 0.0163 | 0.0005 | 0.0485 | 0.0165 | 0.0008 |
| 7.88 to 8.32 | 0.0563 | 0.0315 | 0.0013 | 0.0170 | 0.0061 | 0.0003 |
| 8.32 to 8.76 | 0.0268 | 0.0013 | 0.0001 | 0.0205 | 0.0047 | 0.0002 |
| 8.76 to 9.20 | 0.0514 | 0.0071 | 0.0001 | 0.0359 | 0.0081 | 0.0002 |
| 9.20 to 9.63 | 0.0378 | 0.0287 | 0.0001 | 0.0065 | 0.0023 | 0.0002 |
| 9.63 to 10.07 | 0.0006 | 0.0004 | 0.0000 | 0.0001 | 0.0001 | 0.0000 |
| 11.39 to 11.82 | 0.0447 | 0.0009 | 0.0356 | 0.0001 | 0.0082 | 0.0000 |
| 11.82 to 12.26 | 0.0595 | 0.0011 | 0.0477 | 0.0001 | 0.0105 | 0.0001 |
| 12.26 to 12.70 | 0.0627 | 0.0012 | 0.0508 | 0.0001 | 0.0105 | 0.0001 |
| 12.70 to 13.14 | 0.0639 | 0.0015 | 0.0523 | 0.0001 | 0.0100 | 0.0000 |

### Heat capacity and entropy

With x = hν/kT, a mode adds k·x²eˣ/(eˣ − 1)² to the heat capacity, k[x/(eˣ − 1) − ln(1 − e⁻ˣ)] to the entropy, and hν/2 + kT ln(1 − e⁻ˣ) to the free energy. These are averaged over the mesh, and given per atom. The mean square frequency is 27.32 THz², which corresponds to a Debye temperature of (h/k)·√(5⟨ν²⟩/3) = 324 K.

| T (K) | Free energy (meV) | Energy (meV) | Entropy (k) | Cv (k) | Cv (J/(g K)) |
| --- | --- | --- | --- | --- | --- |
| 0 | 25.59 | 25.59 | 0.0000 | 0.0000 | 0.0000 |
| 30 | 25.11 | 26.48 | 0.5303 | 0.8637 | 0.0929 |
| 40 | 24.53 | 27.37 | 0.8234 | 1.1794 | 0.1268 |
| 50 | 23.69 | 28.50 | 1.1154 | 1.4385 | 0.1547 |
| 75 | 20.55 | 32.13 | 1.7924 | 1.8937 | 0.2036 |
| 100 | 16.04 | 36.54 | 2.3794 | 2.1815 | 0.2346 |
| 125 | 10.35 | 41.46 | 2.8885 | 2.3762 | 0.2555 |
| 150 | 3.64 | 46.74 | 3.3345 | 2.5133 | 0.2702 |
| 200 | −12.40 | 57.98 | 4.0836 | 2.6857 | 0.2888 |
| 250 | −31.36 | 69.78 | 4.6944 | 2.7835 | 0.2993 |
| 300 | −52.72 | 81.91 | 5.2076 | 2.8430 | 0.3057 |
| 350 | −76.13 | 94.25 | 5.6489 | 2.8814 | 0.3098 |
| 400 | −101.32 | 106.72 | 6.0355 | 2.9075 | 0.3126 |
| 450 | −128.08 | 119.29 | 6.3790 | 2.9259 | 0.3146 |
| 500 | −156.24 | 131.93 | 6.6881 | 2.9394 | 0.3161 |
| 600 | −216.26 | 157.34 | 7.2257 | 2.9574 | 0.3180 |
| 700 | −280.54 | 182.88 | 7.6825 | 2.9684 | 0.3192 |
| 800 | −348.49 | 208.49 | 8.0794 | 2.9757 | 0.3200 |
| 900 | −419.65 | 234.16 | 8.4301 | 2.9807 | 0.3205 |
| 1000 | −493.68 | 259.86 | 8.7444 | 2.9843 | 0.3209 |

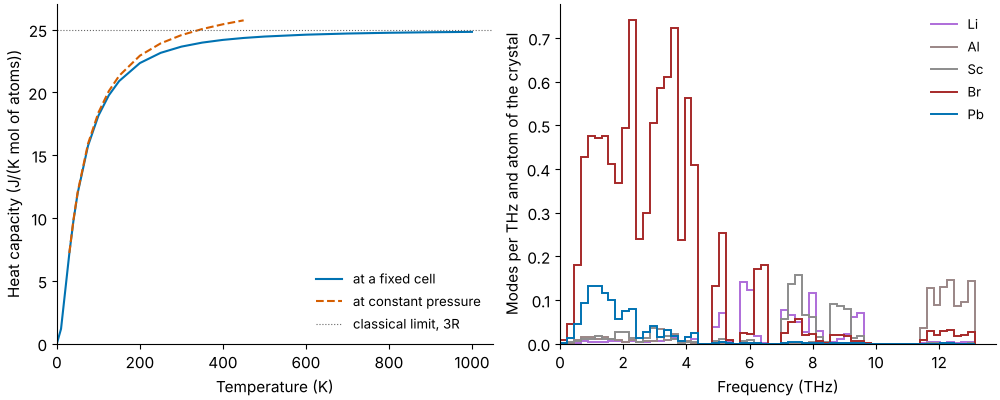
The lattice's heat capacity in F1 (left), and the density of the phonons from which it comes, divided among the elements by their shares of each mode's kinetic energy (right). The curve at constant pressure ends before the strain from warming passes 1.7% in the mean or 3% in one direction.

### Stiffness

The cell was strained by ±0.6% in each of the six Voigt directions, with shears as engineering strains, and its atoms were relaxed each time. x, y and z are the Cartesian axes in which the conventional cell's unit vectors are a = (1.000, 0.002, 0.000), b = (0.039, 0.999, 0.000), c = (0.165, 0.101, 0.981). Stresses are in GPa, and positive in tension.

| Strain | xx | yy | zz | yz | xz | xy | Energy (meV/atom) | Largest shift (Å) |
| --- | --- | --- | --- | --- | --- | --- | --- | --- |
| +xx | 0.156 | 0.039 | 0.041 | −0.009 | 0.004 | −0.012 | 0.090 | 0.023 |
| −xx | −0.166 | −0.040 | −0.044 | 0.008 | −0.005 | 0.013 | 0.097 | 0.016 |
| +yy | 0.038 | 0.113 | 0.049 | −0.007 | 0.005 | 0.003 | 0.066 | 0.020 |
| −yy | −0.042 | −0.123 | −0.053 | 0.007 | −0.006 | −0.004 | 0.069 | 0.021 |
| +zz | 0.040 | 0.049 | 0.131 | −0.018 | 0.001 | −0.004 | 0.079 | 0.021 |
| −zz | −0.044 | −0.053 | −0.144 | 0.019 | −0.001 | 0.004 | 0.085 | 0.020 |
| +yz | −0.009 | −0.008 | −0.019 | 0.042 | 0.001 | 0.002 | 0.027 | 0.012 |
| −yz | 0.008 | 0.007 | 0.018 | −0.042 | −0.002 | −0.002 | 0.027 | 0.012 |
| +xz | 0.004 | 0.005 | 0.000 | 0.002 | 0.033 | −0.010 | 0.022 | 0.019 |
| −xz | −0.006 | −0.005 | −0.002 | −0.002 | −0.033 | 0.010 | 0.022 | 0.019 |
| +xy | −0.013 | 0.002 | −0.005 | 0.002 | −0.010 | 0.030 | 0.020 | 0.017 |
| −xy | 0.012 | −0.004 | 0.003 | −0.002 | 0.009 | −0.030 | 0.020 | 0.017 |

Each column of the stiffness is the difference between two such stresses over 0.012. So C₁₁ = (0.156 − (−0.166))/0.012 = 26.8 GPa. Making the matrix symmetric and giving it the relaxed structure's symmetry changes no entry by more than 0.1 GPa.

| C (GPa) | xx | yy | zz | yz | xz | xy |
| --- | --- | --- | --- | --- | --- | --- |
| xx | 26.8 | 6.7 | 7.0 | −1.4 | 0.8 | −2.1 |
| yy | 6.7 | 19.6 | 8.5 | −1.2 | 0.9 | 0.5 |
| zz | 7.0 | 8.5 | 22.9 | −3.1 | 0.1 | −0.7 |
| yz | −1.4 | −1.2 | −3.1 | 7.0 | 0.3 | 0.4 |
| xz | 0.8 | 0.9 | 0.1 | 0.3 | 5.5 | −1.6 |
| xy | −2.1 | 0.5 | −0.7 | 0.4 | −1.6 | 5.0 |

Its least eigenvalue is 3.4 GPa, so it resists every strain. Its inverse is the compliance S, and one over the sum of S's upper left nine entries is the static bulk modulus under even pressure, 11.9 GPa.

### Grüneisen parameters

The force constants were calculated again in each of the twelve strained cells. A mode with eigenvector e and angular frequency ω then has γᵢ = −⟨e|∂D/∂εᵢ|e⟩/(2ω²) = −∂ln ω/∂εᵢ, where D is the dynamical matrix, and its volume parameter is the mean of γ along x, y and z. The optical modes at Γ are these. Modes within 0.005 THz share their mean. No separate long-range electric term is added to the phonons, so the splitting of longitudinal from transverse optical modes is missing at Γ and rough near it.

| Mode | THz | Mostly | γ xx | γ yy | γ zz | γ volume |
| --- | --- | --- | --- | --- | --- | --- |
| 4 | 0.57 | Br 86% | 13.82 | −0.38 | 6.08 | 6.50 |
| 5 | 0.65 | Br 65% | 2.29 | 2.13 | 5.31 | 3.25 |
| 6 | 0.73 | Br 75% | 6.75 | −1.26 | 2.92 | 2.80 |
| 7 | 0.83 | Br 83% | 4.50 | 0.07 | 2.57 | 2.38 |
| 8 | 0.85 | Br 88% | 2.65 | 1.21 | 1.44 | 1.76 |
| 9 | 0.97 | Br 91% | 2.57 | 1.12 | 3.12 | 2.27 |
| 10 | 1.06 | Br 74% | 2.17 | 0.85 | 3.74 | 2.25 |
| 11 | 1.13 | Br 83% | 2.09 | 1.76 | 4.10 | 2.65 |
| 12 | 1.27 | Br 66% | 1.24 | 1.65 | 4.08 | 2.32 |
| 13 | 1.35 | Br 66% | 0.79 | 1.28 | 2.39 | 1.49 |
| 14 | 1.40 | Br 79% | 1.86 | 2.82 | 3.94 | 2.88 |
| 15 | 1.45 | Br 71% | 0.94 | 2.39 | 0.93 | 1.42 |
| 16 | 1.48 | Br 86% | 1.98 | 1.28 | 2.00 | 1.75 |
| 17 | 1.56 | Br 70% | 0.59 | 2.25 | 0.83 | 1.22 |
| 18 | 1.73 | Br 58% | 0.90 | 0.62 | 1.43 | 0.98 |
| 19 | 1.80 | Br 79% | 1.28 | 0.81 | 1.43 | 1.17 |
| 20 | 1.89 | Br 65% | 1.23 | 1.60 | 1.55 | 1.46 |
| 21 | 1.96 | Br 82% | 1.44 | 1.24 | 1.85 | 1.51 |
| 22 | 2.01 | Br 63% | 1.54 | 0.68 | 1.00 | 1.07 |
| 23 | 2.04 | Br 78% | 1.25 | 1.16 | 1.20 | 1.20 |
| 24 | 2.06 | Br 86% | 1.55 | 0.88 | 1.02 | 1.15 |
| 25 | 2.17 | Br 91% | 1.98 | 0.94 | 1.58 | 1.50 |
| 26 | 2.20 | Br 87% | 1.04 | 1.66 | 1.97 | 1.56 |
| 27 | 2.23 | Br 91% | 2.27 | 0.99 | 1.25 | 1.51 |
| 28 | 2.29 | Br 92% | 1.38 | 1.62 | 1.00 | 1.33 |
| 29 | 2.34 | Br 83% | 1.25 | 0.92 | 1.42 | 1.20 |
| 30 | 2.36 | Br 92% | 1.33 | 0.50 | 1.32 | 1.05 |
| 31 | 2.56 | Br 91% | 1.49 | 0.93 | 1.11 | 1.17 |
| 32 | 2.67 | Br 88% | 0.51 | 1.11 | 0.49 | 0.71 |
| 33 | 2.92 | Br 85% | 1.02 | 0.59 | 0.86 | 0.82 |
| 34 | 2.94 | Br 88% | 1.03 | 0.73 | 0.36 | 0.70 |
| 35 | 3.00 | Br 83% | 0.72 | 0.75 | 0.55 | 0.67 |
| 36 | 3.03 | Br 94% | 0.43 | 0.75 | 0.38 | 0.52 |
| 37 | 3.08 | Br 86% | 0.91 | 0.75 | 0.47 | 0.71 |
| 38 | 3.16 | Br 93% | 0.78 | 0.42 | 0.50 | 0.57 |
| 39 | 3.18 | Br 91% | 0.34 | 0.47 | 0.50 | 0.44 |
| 40 | 3.19 | Br 88% | 0.12 | 0.62 | 0.39 | 0.38 |
| 41 | 3.30 | Br 91% | 1.00 | 0.47 | 0.26 | 0.57 |
| 42 | 3.31 | Br 93% | 0.28 | 0.73 | 0.69 | 0.57 |
| 43 | 3.35 | Br 89% | 0.48 | 0.47 | 0.45 | 0.47 |
| 44 | 3.41 | Br 89% | 1.01 | 0.25 | 0.30 | 0.52 |
| 45 | 3.47 | Br 95% | 0.40 | 0.76 | 0.40 | 0.52 |
| 46 | 3.55 | Br 93% | 0.44 | 0.53 | 0.42 | 0.46 |
| 47 | 3.63 | Br 95% | 0.70 | 0.41 | 0.65 | 0.58 |
| 48 | 3.67 | Br 90% | 0.48 | 0.42 | 0.97 | 0.62 |
| 49 | 3.71 | Br 95% | 0.52 | 0.48 | 0.44 | 0.48 |
| 50 | 3.89 | Br 92% | 0.64 | 0.42 | 0.55 | 0.54 |
| 51 | 3.96 | Br 93% | 1.41 | 0.19 | 0.59 | 0.73 |
| 52 | 4.02 | Br 95% | 0.48 | 0.43 | 0.58 | 0.49 |
| 53 | 4.11 | Br 90% | 1.42 | 0.42 | 0.68 | 0.84 |
| 54 | 4.17 | Br 90% | 1.03 | 0.61 | 0.45 | 0.70 |
| 55 | 4.20 | Br 98% | 1.34 | 0.37 | 0.32 | 0.68 |
| 56 | 4.35 | Br 86% | 0.27 | 0.33 | 0.51 | 0.37 |
| 57 | 4.95 | Li 49% | 1.92 | 0.11 | 1.34 | 1.12 |
| 58 | 5.06 | Br 97% | 0.65 | 0.27 | 0.40 | 0.44 |
| 59 | 5.21 | Br 81% | 0.85 | 0.24 | 0.49 | 0.53 |
| 60 | 5.85 | Li 79% | 1.96 | 0.44 | 0.12 | 0.84 |
| 61 | 5.96 | Li 78% | 5.11 | 0.80 | 0.34 | 2.08 |
| 62 | 6.36 | Br 100% | 0.16 | 0.26 | 0.19 | 0.21 |
| 63 | 6.37 | Br 99% | 0.18 | 0.25 | 0.22 | 0.22 |
| 64 | 7.02 | Li 87% | 0.62 | 1.43 | 0.30 | 0.78 |
| 65 | 7.26 | Sc 74% | 0.54 | 0.27 | 0.31 | 0.37 |
| 66 | 7.44 | Sc 61% | 1.03 | 0.27 | 0.54 | 0.61 |
| 67 | 7.55 | Sc 71% | 0.94 | 0.12 | 0.33 | 0.46 |
| 68 | 7.60 | Sc 56% | 0.15 | 0.86 | 0.46 | 0.49 |
| 69 | 8.10 | Li 73% | −0.55 | 1.93 | 0.45 | 0.61 |
| 70 | 8.63 | Sc 80% | 0.03 | 0.30 | 0.30 | 0.21 |
| 71 | 8.73 | Sc 69% | 0.40 | 0.20 | 0.39 | 0.33 |
| 72 | 9.43 | Li 79% | 0.49 | 0.24 | 0.90 | 0.54 |
| 73 | 11.60 | Al 80% | 0.10 | 0.07 | 0.03 | 0.07 |
| 74 | 11.88 | Al 80% | 0.02 | 0.13 | 0.03 | 0.06 |
| 75 | 12.17 | Al 81% | 0.10 | 0.29 | 0.26 | 0.22 |
| 76 | 12.48 | Al 82% | 0.29 | 0.10 | 0.09 | 0.16 |
| 77 | 12.66 | Al 80% | 0.24 | 0.19 | 0.30 | 0.24 |
| 78 | 12.94 | Al 82% | −0.05 | 0.15 | 0.01 | 0.04 |

Over the whole mesh, with the branches numbered by frequency at each wave vector:

| Branch | Range (THz) | Mean γ | Its standard deviation | Heat capacity at 300 K (k) | Mostly |
| --- | --- | --- | --- | --- | --- |
| 1 | 0.10 to 0.75 | 2.99 | 0.90 | 0.995 | Br 75% |
| 2 | 0.16 to 0.80 | 2.71 | 0.59 | 0.999 | Br 75% |
| 3 | 0.21 to 0.86 | 3.10 | 0.77 | 0.999 | Br 76% |
| 4 | 0.50 to 0.92 | 3.09 | 0.83 | 0.999 | Br 76% |
| 5 | 0.53 to 0.96 | 3.03 | 0.74 | 0.998 | Br 75% |
| 6 | 0.72 to 1.03 | 2.74 | 0.65 | 0.998 | Br 75% |
| 7 | 0.83 to 1.09 | 2.25 | 0.33 | 0.998 | Br 75% |
| 8 | 0.88 to 1.14 | 2.07 | 0.33 | 0.998 | Br 76% |
| 9 | 0.96 to 1.20 | 1.88 | 0.42 | 0.997 | Br 73% |
| 10 | 0.98 to 1.25 | 1.90 | 0.51 | 0.997 | Br 74% |
| 11 | 1.08 to 1.29 | 1.87 | 0.34 | 0.997 | Br 76% |
| 12 | 1.16 to 1.33 | 1.80 | 0.33 | 0.997 | Br 74% |
| 13 | 1.24 to 1.40 | 1.98 | 0.30 | 0.996 | Br 75% |
| 14 | 1.33 to 1.47 | 1.88 | 0.33 | 0.996 | Br 76% |
| 15 | 1.40 to 1.52 | 1.80 | 0.25 | 0.996 | Br 76% |
| 16 | 1.46 to 1.57 | 1.89 | 0.23 | 0.995 | Br 81% |
| 17 | 1.50 to 1.62 | 1.73 | 0.26 | 0.995 | Br 75% |
| 18 | 1.63 to 1.75 | 1.57 | 0.20 | 0.994 | Br 80% |
| 19 | 1.69 to 1.84 | 1.33 | 0.17 | 0.994 | Br 73% |
| 20 | 1.72 to 1.91 | 1.33 | 0.18 | 0.993 | Br 77% |
| 21 | 1.87 to 1.98 | 1.57 | 0.21 | 0.992 | Br 82% |
| 22 | 1.92 to 2.02 | 1.06 | 0.13 | 0.992 | Br 81% |
| 23 | 2.01 to 2.09 | 1.07 | 0.12 | 0.991 | Br 75% |
| 24 | 2.06 to 2.15 | 1.17 | 0.09 | 0.991 | Br 83% |
| 25 | 2.13 to 2.21 | 1.36 | 0.10 | 0.990 | Br 88% |
| 26 | 2.19 to 2.25 | 1.33 | 0.12 | 0.990 | Br 90% |
| 27 | 2.22 to 2.30 | 1.40 | 0.16 | 0.989 | Br 89% |
| 28 | 2.25 to 2.33 | 1.28 | 0.17 | 0.989 | Br 89% |
| 29 | 2.31 to 2.38 | 1.17 | 0.16 | 0.988 | Br 85% |
| 30 | 2.36 to 2.45 | 0.97 | 0.11 | 0.988 | Br 85% |
| 31 | 2.47 to 2.58 | 1.11 | 0.07 | 0.986 | Br 93% |
| 32 | 2.59 to 2.75 | 0.78 | 0.07 | 0.985 | Br 87% |
| 33 | 2.67 to 2.92 | 0.79 | 0.06 | 0.984 | Br 85% |
| 34 | 2.78 to 2.96 | 0.77 | 0.05 | 0.983 | Br 85% |
| 35 | 2.89 to 3.01 | 0.67 | 0.05 | 0.982 | Br 84% |
| 36 | 2.98 to 3.05 | 0.60 | 0.05 | 0.981 | Br 85% |
| 37 | 3.03 to 3.11 | 0.60 | 0.08 | 0.980 | Br 86% |
| 38 | 3.12 to 3.18 | 0.31 | 0.05 | 0.979 | Br 89% |
| 39 | 3.17 to 3.23 | 0.42 | 0.07 | 0.979 | Br 90% |
| 40 | 3.20 to 3.26 | 0.53 | 0.13 | 0.978 | Br 91% |
| 41 | 3.26 to 3.36 | 0.56 | 0.05 | 0.977 | Br 91% |
| 42 | 3.31 to 3.43 | 0.56 | 0.10 | 0.976 | Br 89% |
| 43 | 3.36 to 3.46 | 0.60 | 0.06 | 0.976 | Br 89% |
| 44 | 3.41 to 3.51 | 0.61 | 0.06 | 0.975 | Br 92% |
| 45 | 3.46 to 3.58 | 0.59 | 0.08 | 0.974 | Br 92% |
| 46 | 3.55 to 3.62 | 0.55 | 0.07 | 0.973 | Br 92% |
| 47 | 3.61 to 3.67 | 0.60 | 0.07 | 0.972 | Br 92% |
| 48 | 3.64 to 3.71 | 0.56 | 0.08 | 0.972 | Br 92% |
| 49 | 3.70 to 3.80 | 0.60 | 0.10 | 0.971 | Br 93% |
| 50 | 3.89 to 3.94 | 0.47 | 0.05 | 0.968 | Br 93% |
| 51 | 3.94 to 4.02 | 0.55 | 0.08 | 0.967 | Br 96% |
| 52 | 4.00 to 4.07 | 0.67 | 0.09 | 0.966 | Br 92% |
| 53 | 4.08 to 4.16 | 0.51 | 0.15 | 0.965 | Br 93% |
| 54 | 4.10 to 4.20 | 0.74 | 0.17 | 0.964 | Br 91% |
| 55 | 4.15 to 4.27 | 0.54 | 0.10 | 0.963 | Br 91% |
| 56 | 4.27 to 4.37 | 0.46 | 0.05 | 0.961 | Br 93% |
| 57 | 4.96 to 5.02 | 0.68 | 0.18 | 0.949 | Br 75% |
| 58 | 5.04 to 5.13 | 0.67 | 0.16 | 0.947 | Br 71% |
| 59 | 5.18 to 5.28 | 0.54 | 0.13 | 0.944 | Br 78% |
| 60 | 5.78 to 5.94 | 1.04 | 0.37 | 0.930 | Li 81% |
| 61 | 5.88 to 6.22 | 1.88 | 0.27 | 0.926 | Li 78% |
| 62 | 6.32 to 6.36 | 0.22 | 0.01 | 0.919 | Br 98% |
| 63 | 6.34 to 6.38 | 0.22 | 0.01 | 0.918 | Br 99% |
| 64 | 7.01 to 7.35 | 0.58 | 0.13 | 0.897 | Li 49% |
| 65 | 7.16 to 7.45 | 0.51 | 0.09 | 0.894 | Sc 53% |
| 66 | 7.36 to 7.52 | 0.41 | 0.07 | 0.890 | Sc 61% |
| 67 | 7.51 to 7.80 | 0.40 | 0.08 | 0.886 | Sc 59% |
| 68 | 7.63 to 8.06 | 0.57 | 0.13 | 0.877 | Sc 50% |
| 69 | 7.90 to 8.45 | 0.65 | 0.11 | 0.872 | Li 61% |
| 70 | 8.54 to 8.92 | 0.21 | 0.05 | 0.852 | Sc 78% |
| 71 | 8.76 to 9.07 | 0.40 | 0.06 | 0.844 | Sc 67% |
| 72 | 9.30 to 9.66 | 0.54 | 0.03 | 0.830 | Li 76% |
| 73 | 11.57 to 11.71 | 0.08 | 0.02 | 0.755 | Al 79% |
| 74 | 11.74 to 12.10 | 0.14 | 0.08 | 0.744 | Al 80% |
| 75 | 12.18 to 12.35 | 0.19 | 0.05 | 0.733 | Al 80% |
| 76 | 12.38 to 12.62 | 0.15 | 0.02 | 0.725 | Al 81% |
| 77 | 12.63 to 12.82 | 0.18 | 0.02 | 0.716 | Al 81% |
| 78 | 12.94 to 13.14 | 0.05 | 0.02 | 0.704 | Al 82% |

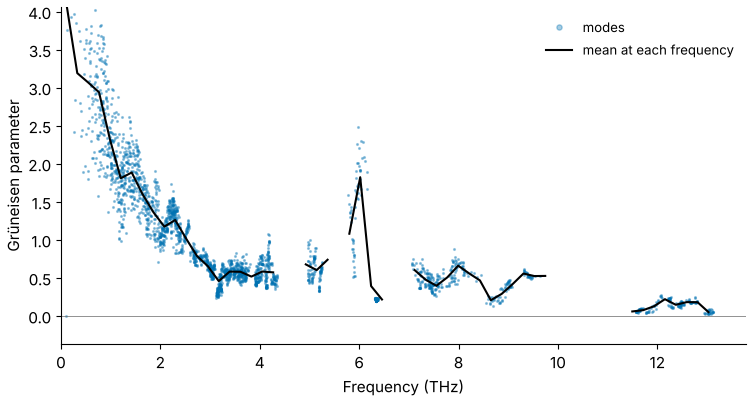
The volume Grüneisen parameters of 2,500 modes of F1 picked at random from the mesh, of which 14 lie outside the plot. A positive one softens as the crystal swells. Modes with a negative one hold 0.0% of the heat capacity at 300 K.

### Expansion to first order

Warming at a fixed cell builds up a thermal pressure, positive in compression, whose slope with temperature is Σ c·γᵢ/V over the modes, where c is a mode's heat capacity. Letting the cell yield turns that into α = S·Σ c·γ/V. At 300 K, Cv = 2.8430 k per atom and V = 30.587 Å³ per atom, so Cv/V = 1.2833 MPa/K.

| Direction | γ, weighted by heat capacity | Thermal pressure's slope (MPa/K) | α (10⁻⁶/K) |
| --- | --- | --- | --- |
| xx | 1.244 | 1.597 | 46.56 |
| yy | 0.876 | 1.124 | 21.21 |
| zz | 1.112 | 1.428 | 43.80 |
| yz | −0.054 | −0.069 | 19.07 |
| xz | 0.110 | 0.141 | 25.96 |
| xy | 0.054 | 0.069 | 44.16 |

The first three add up to a volume coefficient of 111.6×10⁻⁶/K, and the shears are engineering strains. The tensor's principal values are 8.3, 33.9, 69.4×10⁻⁶/K. Zero-point motion alone swells the static cell by 0.64% in volume. The heat capacity at constant pressure adds T·V·α·C·α, which is 0.1104 k per atom at 300 K.

| T (K) | γ = αBV/Cv | α along a (10⁻⁶/K) | along b | along c | α volume | Volume over the static one (%) | Cp (J/(K mol of atoms)) |
| --- | --- | --- | --- | --- | --- | --- | --- |
| 30 | 1.795 | 23.39 | 8.78 | 34.76 | 58.73 | 0.722 | 7.209 |
| 40 | 1.588 | 28.10 | 11.76 | 40.10 | 70.96 | 0.787 | 9.860 |
| 50 | 1.460 | 31.74 | 13.83 | 43.41 | 79.57 | 0.862 | 12.043 |
| 75 | 1.290 | 37.76 | 17.01 | 47.40 | 92.54 | 1.079 | 15.908 |
| 100 | 1.204 | 41.11 | 18.90 | 48.90 | 99.47 | 1.320 | 18.386 |
| 125 | 1.150 | 43.06 | 20.16 | 49.58 | 103.57 | 1.574 | 20.091 |
| 150 | 1.115 | 44.26 | 21.02 | 49.93 | 106.18 | 1.837 | 21.316 |
| 200 | 1.073 | 45.59 | 22.07 | 50.26 | 109.15 | 2.376 | 22.918 |
| 250 | 1.050 | 46.25 | 22.65 | 50.41 | 110.69 | 2.926 | 23.897 |
| 300 | 1.036 | 46.62 | 22.99 | 50.49 | 111.58 | 3.482 | 24.555 |
| 350 | 1.027 | 46.86 | 23.21 | 50.54 | 112.13 | 4.041 | 25.038 |
| 400 | 1.021 | 47.01 | 23.36 | 50.57 | 112.50 | 4.603 | 25.417 |
| 450 | 1.017 | 47.11 | 23.47 | 50.59 | 112.76 | 5.166 | 25.731 |

Under 30 K the mesh is too coarse for the few modes that count. By 500 K the strain from warming has passed 1.7% in the mean or 3% in one direction, and a theory of first order gives no value.

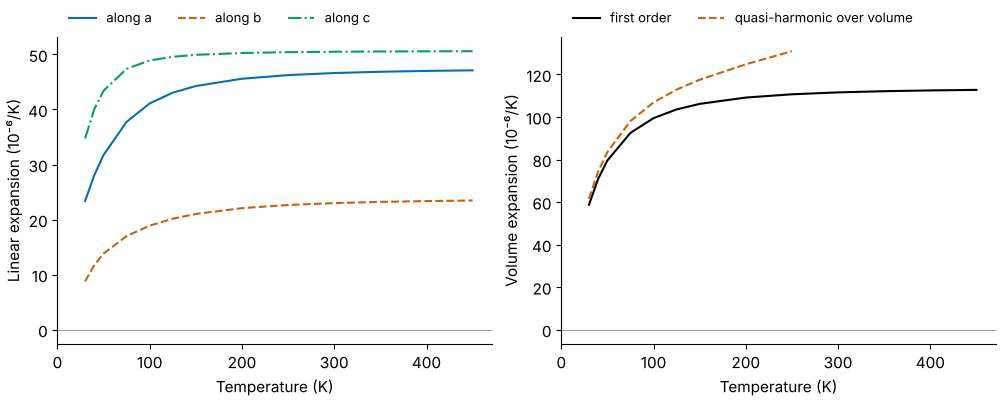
The coefficients of thermal expansion of F1, along the conventional cell's axes to first order (left) and of its volume (right). The first-order curves end before the strain from warming passes 1.7% in the mean or 3% in one direction. The quasi-harmonic curve ends where its least free energy leaves the volumes in the fit, or at 1,000 K.

### The quasi-harmonic approximation over volume

At each of these volumes the cell's shape and the atoms were relaxed in the static potential, and the phonons were calculated again. Energies are in meV per atom, the static one being measured from the static minimum.

| Change (%) | Volume (Å³/atom) | Static energy | Static pressure (GPa) | Lowest mode (THz) | Mean (THz) | Phonons' free energy at 0 K | 300 K | 600 K | 900 K | In the fit |
| --- | --- | --- | --- | --- | --- | --- | --- | --- | --- | --- |
| −3.5 | 29.517 | 1.56 | 0.493 | 0.11 | 4.216 | 26.15 | −49.84 | −210.60 | −411.20 | yes |
| −2.0 | 29.975 | 0.49 | 0.263 | 0.11 | 4.174 | 25.89 | −51.12 | −213.11 | −414.96 | yes |
| −1.0 | 30.281 | 0.12 | 0.125 | 0.11 | 4.149 | 25.74 | −51.93 | −214.72 | −417.36 | yes |
| 0.0 | 30.587 | 0.00 | 0.000 | 0.10 | 4.125 | 25.59 | −52.72 | −216.25 | −419.65 | yes |
| 1.0 | 30.893 | 0.11 | −0.113 | 0.09 | 4.102 | 25.44 | −53.51 | −217.81 | −421.98 | yes |
| 2.0 | 31.199 | 0.43 | −0.216 | 0.09 | 4.080 | 25.31 | −54.28 | −219.34 | −424.26 | yes |
| 3.5 | 31.658 | 1.25 | −0.351 | 0.08 | 4.050 | 25.12 | −55.42 | −221.58 | −427.62 | yes |
| 5.0 | 32.117 | 2.42 | −0.464 | 0.01 | 4.021 | 24.94 | −56.44 | −223.59 | −430.61 | no |
| 7.0 | 32.728 | 4.43 | −0.584 | 0.04 | 3.986 | 24.73 | −57.68 | −226.03 | −434.26 | no |
| 9.5 | 33.493 | 7.48 | −0.689 | 0.03i | 3.953 | 24.52 | −59.10 | −228.83 | −438.45 | no |

Modes that are imaginary or under 0.1 THz are left out of the sums, and take their entropy with them. So the fit uses the longest run of volumes round the static one in which a real lowest mode keeps a third of its frequency, the share that is left out changes by under 0.05%, the cell relaxed, and the results lie on smooth curves.

The static energy is fitted by a third-order Birch–Murnaghan curve, which gives the calculated pressures within 0.01 GPa, and the phonons' free energy by a parabola, which misses it at 300 K by at most 0.014 meV per atom. Their sum F is least at the equilibrium volume. There B = V·∂²F/∂V², α = (∂s/∂V)/B with s the entropy, and Cp = Cv + T·V·B·α².

| T (K) | Volume (Å³/atom) | B (GPa) | α volume (10⁻⁶/K) | The same to first order | Cp (J/(K mol of atoms)) |
| --- | --- | --- | --- | --- | --- |
| 0 | 30.7815 | 11.7 | 0.0 | 0.0 | 0.000 |
| 50 | 30.8543 | 11.4 | 83.5 | 79.6 | 12.102 |
| 75 | 30.9249 | 11.2 | 98.1 | 92.5 | 15.960 |
| 100 | 31.0047 | 10.9 | 106.9 | 99.5 | 18.431 |
| 125 | 31.0898 | 10.7 | 112.9 | 103.6 | 20.131 |
| 150 | 31.1797 | 10.5 | 117.5 | 106.2 | 21.355 |
| 200 | 31.3692 | 10.0 | 124.8 | 109.1 | 22.962 |
| 250 | 31.5705 | 9.5 | 130.9 | 110.7 | 23.956 |

By 300 K the least free energy has left the volumes in the fit, and no value is given.

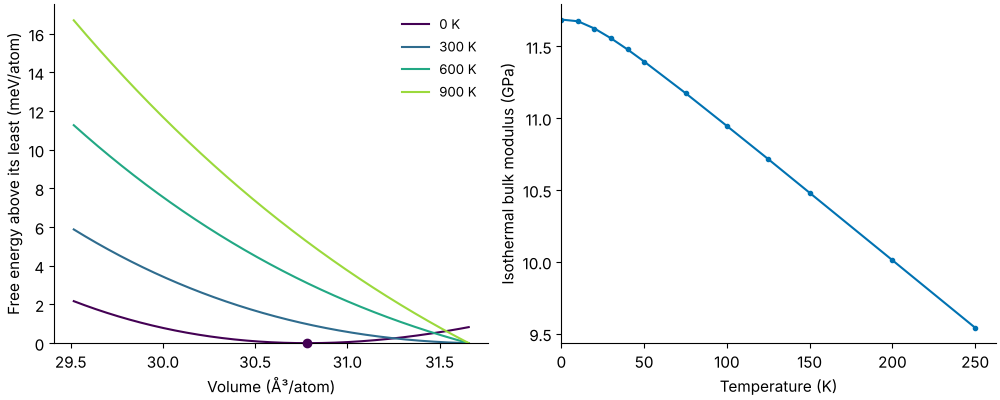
The fitted quasi-harmonic free energy of F1 against volume, each curve measured from its own lowest value, with a dot on each minimum that lies inside the range (left). The bulk modulus is the curvature at the minimum (right).

### Error bars

The first-order calculation was repeated with a supercell of 598 atoms, a mesh of 8×8×4 and strains of ±1.0%. Its lowest mode is 0.11 THz. At 300 K the two runs give the following.

| Run | α along a (10⁻⁶/K) | along b | along c | α volume | γ = αBV/Cv | Static B (GPa) | Cp (J/(K mol of atoms)) | Entropy (J/(K mol of atoms)) |
| --- | --- | --- | --- | --- | --- | --- | --- | --- |
| Main | 46.62 | 22.99 | 50.49 | 111.58 | 1.04 | 11.91 | 24.56 | 43.30 |
| Repeated | 47.56 | 23.61 | 49.55 | 112.50 | 1.05 | 11.94 | 24.56 | 43.32 |

The route over volume ends at 250 K, so the two theories' difference there is carried to 300 K in proportion to the temperature.

The potential was tested against r²SCAN+rVV10 in a cell of 52 atoms of F1, at rest and with every atom moved at random by about 0.06 Å along each axis, one way and then the opposite way. The part of the forces that changes sign is harmonic, and the part that keeps its sign is anharmonic.

| Part | DFT's rms force (eV/Å) | The potential's over DFT's, by least squares | Rms miss |
| --- | --- | --- | --- |
| Harmonic | 0.4386 | 1.00 | 3% |
| Anharmonic | 0.1113 | 1.00 | 3% |

Scaling each set of constants to match DFT gives a further row. The expansion goes as the cubic constants over the square of the harmonic ones, γ as their plain ratio, B as the harmonic ones, and the entropy as −1.5R times their logarithm.

| Value | Source | Arithmetic | Change |
| --- | --- | --- | --- |
| Volume expansion, first order (10⁻⁶/K) | supercell, mesh and strain | 112.50 − 111.58 | 0.92 |
| Volume expansion, first order (10⁻⁶/K) | the two theories | (130.94 − 110.69) × 300/250 | 24.30 |
| Volume expansion, first order (10⁻⁶/K) | the potential against DFT | 111.58 × (1.00²/1.00 − 1) | 0.00 |
| Grüneisen parameter, αBV/Cv | supercell, mesh and strain | 1.05 − 1.04 | 0.01 |
| Grüneisen parameter, αBV/Cv | the two theories | 24.30 × 0.0093, which is BV/Cv in 10⁶ K | 0.23 |
| Grüneisen parameter, αBV/Cv | the potential against DFT | 1.04 × (1.00/1.00 − 1) | 0.00 |
| Cp (J/(K mol of atoms)) | supercell, mesh and strain | 24.56 − 24.56 | 0.00 |
| Cp (J/(K mol of atoms)) | the expansion's bar | 2 × 24.32/111.58 × 0.92, which is Cp − Cv | 0.40 |
| Vibrational entropy (J/(K mol of atoms)) | supercell, mesh and strain | 43.32 − 43.30 | 0.02 |
| Vibrational entropy (J/(K mol of atoms)) | the potential against DFT | 1.5R × ln 1.00 | 0.00 |
| Static bulk modulus (GPa) | supercell, mesh and strain | 11.94 − 11.91 | 0.03 |
| Static bulk modulus (GPa) | the potential against DFT | 11.91 × (1/1.00 − 1) | 0.00 |

A value's bar is the root of the sum of the squares of its changes, and at least one in the last place that is printed.

## The polymorph's values

| At 300 K | Value | Error bar | The bar covers |
| --- | --- | --- | --- |
| Volume expansion, first order (10⁻⁶/K) | 111.6 | ±24.3 | supercell, mesh and strain; the two theories; the potential against DFT |
| Grüneisen parameter, αBV/Cv | 1.04 | ±0.23 | supercell, mesh and strain; the two theories; the potential against DFT |
| Cp (J/(K mol of atoms)) | 24.56 | ±0.40 | supercell, mesh and strain; the expansion's bar |
| Vibrational entropy (J/(K mol of atoms)) | 43.30 | ±0.02 | supercell, mesh and strain; the potential against DFT |
| Static bulk modulus (GPa) | 11.9 | ±0.1 | supercell, mesh and strain; the potential against DFT |
| Cp (J/(g K)) | 0.318 | ±0.005 | supercell, mesh and strain; the expansion's bar |
| Debye temperature of the hot limit, from the mean square frequency (K) | 324 | not calculated | nothing |

The linear expansion of F1 at 300 K, to first order and in 10⁻⁶/K, is:

| Run | Along a | Along b | Along c | Least principal value | Middle | Greatest |
| --- | --- | --- | --- | --- | --- | --- |
| Main | 46.6 | 23.0 | 50.5 | 8.3 | 33.9 | 69.4 |
| Repeated with other settings | 47.6 | 23.6 | 49.6 | 10.0 | 34.1 | 68.3 |

As a test, six supercells were drawn from the harmonic phonons' own distribution of displacements, with zero-point motion. This is the rms force that the harmonic constants miss in them, as a share of the whole, at the first of 100, 300 and 600 K where it passes 40%. The test's supercell is smaller than the phonons', and has harmonic constants of its own. A large share need not shift an element's mean frequency much.

| T (K) | All atoms of F1 | Li | Al | Sc | Br | Pb |
| --- | --- | --- | --- | --- | --- | --- |
| 300 | 67% | 96% | 28% | 24% | 65% | 31% |

No bar covers anharmonicity beyond the quasi-harmonic level or the functional's error. The test against DFT enters only as overall ratios of the forces in a fixed cell, and strains nothing, so the potential's error can be far over these bars, most of all in the bulk modulus. With the force constants interpolated between the supercell's own wave vectors, F1 has imaginary modes down to 0.07i THz, which are left out of any sum that meets them. At q = (0, 0, −1/6) in the primitive cell's reciprocal axes, interpolation gives 0.07i THz, and a supercell that holds that wave vector gives 0.12 THz. So that mode is an artefact of the interpolation. In F1 67% of the rms force at 300 K isn't harmonic, so its values at that temperature and above are rough. No separate long-range electric term is added to the phonons, so the splitting of longitudinal from transverse optical modes is missing at Γ and rough near it. Values above room temperature assume that the phase survives.
